# The orderings of Dy3V3Pb2F32 on framework F1

The nominal charges in Dy3V3Pb2F32 are Dy +3, V +5, Pb +4 and F -1. This lists ways in which its elements can be arranged on one framework, each relaxed, atoms and cell together. These energies come from a learned interatomic potential, not from DFT, and are for static structures at zero pressure.

Framework F1 was taken from state S2. In its cell of 40 atoms, Dy and Pb share sites, which gives 10 arrangements. With the shared sites taken as alike it has space group P1, and 1 symmetry operations map the cell on itself. Symmetry leaves 10 distinct ones, and all were relaxed.

The mean cell, in Å and degrees: a 5.359, b 7.176, c 14.207, α 89.9, β 94.6, γ 101.1
Its other atoms, in fractional coordinates:
V 0.220 0.772 0.207
V 0.646 0.290 0.371
V 0.868 0.850 0.549
F 0.224 0.570 0.268
F 0.507 0.289 0.644
F 0.009 0.258 0.669
F 0.880 0.208 0.320
F 0.352 0.674 0.107
F 0.841 0.315 0.067
F 0.854 0.955 0.829
F 0.655 0.980 0.585
F 0.114 0.045 0.536
F 0.304 0.599 0.702
F 0.074 0.875 0.288
F 0.972 0.625 0.944
F 0.741 0.887 0.022
F 0.433 0.262 0.273
F 0.401 0.996 0.763
F 0.777 0.840 0.432
F 0.497 0.083 0.419
F 0.373 0.386 0.445
F 0.184 0.976 0.129
F 0.863 0.332 0.486
F 0.833 0.523 0.768
F 0.742 0.528 0.352
F 0.108 0.686 0.526
F 0.259 0.958 0.938
F 0.522 0.882 0.244
F 0.445 0.641 0.894
F 0.983 0.831 0.671
F 0.636 0.630 0.565
F 0.598 0.289 0.900
F 0.065 0.285 0.876
F 0.896 0.655 0.150
F 0.352 0.330 0.055
The shared sites:
1 0.144 0.754 0.818
2 0.647 0.553 0.017
3 0.241 0.433 0.577
4 0.032 0.121 0.002
5 0.729 0.217 0.772

Each line gives the elements on the shared sites in that order, the space group before relaxing if it isn't P1, the number of arrangements that symmetry makes the same as this one, the relaxed volume in Å³/atom, and the energy in meV per atom above the lowest state of Dy3V3Pb2F32 that the search found. 

Pb Dy Dy Dy Pb, ×1, 13.27, +10.9
Dy Dy Dy Pb Pb, ×1, 13.41, +0.3
Dy Dy Pb Dy Pb, ×1, 13.13, +28.1
Dy Dy Pb Pb Dy, ×1, 13.46, +17.5
Pb Dy Dy Pb Dy, ×1, 13.40, +5.1
Pb Dy Pb Dy Dy, ×1, 13.47, +27.7
Dy Pb Dy Dy Pb, ×1, 13.08, +7.7
Pb Pb Dy Dy Dy, ×1, 13.65, +25.9
Dy Pb Dy Pb Dy, ×1, 13.30, +19.7
Dy Pb Pb Dy Dy, ×1, 13.01, +27.8

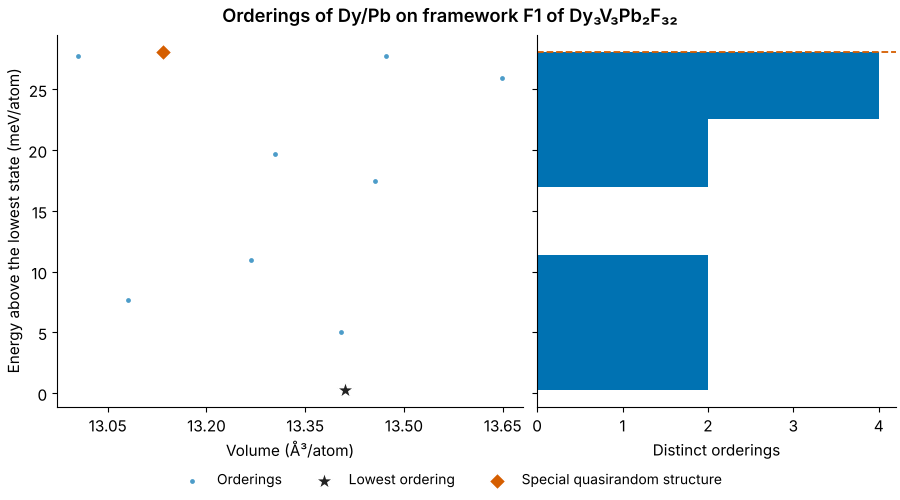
The 10 distinct orderings of Dy/Pb in the 40-atom cell of framework F1 lie from +0.3 to +28.1 meV/atom once relaxed. The special quasirandom structure lies at +28.1. The mean over all arrangements is +17.1.
